# Bound pairs of defects: Sr5Ti9Hg3PbO27, polymorph F3

The nominal charges in Sr5Ti9Hg3PbO27 are Sr +2, Ti +4, Hg +2, Pb +2 and O -2.

Defects of opposite charge attract, and two antisites that undo each other can sit side by side. So the cheapest neutral exchanges or pairs of vacancies were put in one cell and relaxed, the first on its chosen site and the second on the nearest site of its kind. A vacancy near its own interstitial wasn't tried. Such a pair may heal, but where it doesn't it can be much cheaper than the two apart. Such a cell is neutral, but its dipole still meets its images. That is taken away as for two point charges, of the size that the two have when apart, in the static permittivity, and half of it joins the error bar, taken at their nominal charges if those are larger.

The supercell of 90 atoms, the settings of VASP's r²SCAN+rVV10, the formation energy and the crystal's chemical potentials are those of the native point defects. There the perfect cell's energy was −1357.6138 eV, and HSE06's band edges gave E_v = 2.666 eV and a gap of 3.20 eV.

## The Hg-on-Sr antisite with the Sr-on-Hg antisite

The two sites are 3.85 Å apart in the perfect crystal. VASP printed this energy after each step of the relaxation, in eV, and then these last iterations.

```
   1 F= -.13562063E+04 E0= -.13562063E+04  d E =-.462870E-16
   1 F= -.13572217E+04 E0= -.13572217E+04  d E =-.135722E+04
   2 F= -.13574081E+04 E0= -.13574081E+04  d E =-.135741E+04
   3 F= -.13575505E+04 E0= -.13575505E+04  d E =-.135755E+04
   4 F= -.13575995E+04 E0= -.13575995E+04  d E =-.135760E+04
   5 F= -.13576363E+04 E0= -.13576363E+04  d E =-.135764E+04
   6 F= -.13576551E+04 E0= -.13576551E+04  d E =-.135766E+04
   7 F= -.13576690E+04 E0= -.13576690E+04  d E =-.135767E+04
   8 F= -.13576750E+04 E0= -.13576750E+04  d E =-.135768E+04
   9 F= -.13576802E+04 E0= -.13576802E+04  d E =-.135768E+04
  10 F= -.13576836E+04 E0= -.13576836E+04  d E =-.135768E+04
  11 F= -.13576864E+04 E0= -.13576864E+04  d E =-.135769E+04
  12 F= -.13576900E+04 E0= -.13576900E+04  d E =-.135769E+04
  13 F= -.13576922E+04 E0= -.13576922E+04  d E =-.135769E+04
  14 F= -.13576952E+04 E0= -.13576952E+04  d E =-.135770E+04
  15 F= -.13576978E+04 E0= -.13576978E+04  d E =-.135770E+04
  16 F= -.13577001E+04 E0= -.13577001E+04  d E =-.135770E+04
  17 F= -.13577016E+04 E0= -.13577016E+04  d E =-.135770E+04
  18 F= -.13577030E+04 E0= -.13577030E+04  d E =-.135770E+04
   1 F= -.13577033E+04 E0= -.13577033E+04  d E =-.284371E-46

       N       E                     dE             d eps       ncg     rms          rms(c)
...
DAV:   5    -0.135770419979E+04    0.44463E-02   -0.42160E-02   976   0.553E-01    0.488E-01
DAV:   6    -0.135770438719E+04   -0.18740E-03   -0.59012E-02   880   0.500E-01    0.308E-01
DAV:   7    -0.135770361710E+04    0.77008E-03   -0.89438E-03   804   0.286E-01    0.204E-01
DAV:   8    -0.135770324128E+04    0.37582E-03   -0.54484E-03   768   0.170E-01    0.799E-02
DAV:   9    -0.135770338038E+04   -0.13910E-03   -0.25224E-03   808   0.108E-01    0.113E-01
DAV:  10    -0.135770328856E+04    0.91817E-04   -0.34047E-04   400   0.592E-02
   1 F= -.13577033E+04 E0= -.13577033E+04  d E =-.284371E-46

  free  energy   TOTEN  =     -1357.70328856 eV
  energy  without entropy=    -1357.70328856  energy(sigma->0) =    -1357.70328856
```

With the other k-point the same atoms gave this.

```
   1 F= -.13575828E+04 E0= -.13575828E+04  d E =-.270319E-13
```

Among the native defects, the two relaxed states gave these values.

| State | E_defect − E_perfect (eV) | Far atoms' constant (V) | E_corr (eV) | E_f against the pure elements, at E_F = 0 (eV) |
|---|---|---|---|---|
| Hg-on-Sr antisite at 0 | −27.236 | 0.000 | 0.000 | 6.99 |
| Sr-on-Hg antisite at 0 | 27.159 | 0.000 | 0.000 | −7.07 |

The pair's cell lies −1357.7033 − (−1357.6138) = −0.089 eV from the perfect one, and its largest force ended at 0.033 eV/Å. The relaxation and the second sampling of k took 21 min of wall time on 16 CPU cores. Far apart the two are cheapest at charges 0 and 0, where they cost (−27.236) + (0.000) + (27.159) + (0.000) = −0.077 eV, counting each one's difference and its correction. Their binding energy is −0.077 − (−0.089) = 0.01 ± 0.04 eV, where a positive value means that they attract. The error bar covers the k-points, the corrections and the three relaxations, and leaves out strain between images and the functional. An exchange adds and removes nothing, so the pair costs −0.09 eV under any conditions.

## The Pb-on-Sr antisite with the Sr-on-Pb antisite

The two sites are 3.92 Å apart in the perfect crystal. VASP printed this energy after each step of the relaxation, in eV, and then these last iterations.

```
   1 F= -.13574449E+04 E0= -.13574449E+04  d E =-.120085E-22
   1 F= -.13573994E+04 E0= -.13573994E+04  d E =-.135740E+04
   2 F= -.13575842E+04 E0= -.13575842E+04  d E =-.135758E+04
   3 F= -.13575964E+04 E0= -.13575964E+04  d E =-.135760E+04
   4 F= -.13576087E+04 E0= -.13576087E+04  d E =-.135761E+04
   5 F= -.13576102E+04 E0= -.13576102E+04  d E =-.135761E+04
   6 F= -.13576126E+04 E0= -.13576126E+04  d E =-.135761E+04
   7 F= -.13576129E+04 E0= -.13576129E+04  d E =-.135761E+04
   8 F= -.13576137E+04 E0= -.13576137E+04  d E =-.135761E+04
   1 F= -.13576137E+04 E0= -.13576137E+04  d E =-.420895E-14

       N       E                     dE             d eps       ncg     rms          rms(c)
...
DAV:   2    -0.135763893417E+04    0.57002E-01   -0.44010E-01   760   0.221E+00    0.947E-01
DAV:   3    -0.135761486956E+04    0.24065E-01   -0.76450E-02   936   0.101E+00    0.409E-01
DAV:   4    -0.135761528622E+04   -0.41667E-03   -0.68949E-02   920   0.597E-01    0.370E-01
DAV:   5    -0.135761398211E+04    0.13041E-02   -0.10009E-02   896   0.267E-01    0.243E-01
DAV:   6    -0.135761373217E+04    0.24994E-03   -0.13272E-02   880   0.231E-01    0.154E-01
DAV:   7    -0.135761365812E+04    0.74042E-04   -0.13500E-03   664   0.111E-01
   1 F= -.13576137E+04 E0= -.13576137E+04  d E =-.420895E-14

  free  energy   TOTEN  =     -1357.61365812 eV
  energy  without entropy=    -1357.61365812  energy(sigma->0) =    -1357.61365812
```

With the other k-point the same atoms gave this.

```
   1 F= -.13574958E+04 E0= -.13574958E+04  d E =-.953295E-15
```

Among the native defects, the two relaxed states gave these values.

| State | E_defect − E_perfect (eV) | Far atoms' constant (V) | E_corr (eV) | E_f against the pure elements, at E_F = 0 (eV) |
|---|---|---|---|---|
| Pb-on-Sr antisite at 0 | −36.376 | 0.000 | 0.000 | 4.69 |
| Sr-on-Pb antisite at 0 | 36.378 | 0.000 | 0.000 | −4.69 |

The pair's cell lies −1357.6137 − (−1357.6138) = 0.000 eV from the perfect one, and its largest force ended at 0.051 eV/Å. The relaxation and the second sampling of k took 12 min of wall time on 16 CPU cores. Far apart the two are cheapest at charges 0 and 0, where they cost (−36.376) + (0.000) + (36.378) + (0.000) = 0.002 eV, counting each one's difference and its correction. Their binding energy is 0.002 − (0.000) = 0.00 ± 0.01 eV, where a positive value means that they attract. The error bar covers the k-points, the corrections and the three relaxations, and leaves out strain between images and the functional. An exchange adds and removes nothing, so the pair costs 0.00 eV under any conditions.

## The Hg-on-Pb antisite with the Pb-on-Hg antisite

The two sites are 3.81 Å apart in the perfect crystal. VASP printed this energy after each step of the relaxation, in eV, and then these last iterations.

```
   1 F= -.13559556E+04 E0= -.13559556E+04  d E =-.132528E-30
   1 F= -.13570018E+04 E0= -.13570018E+04  d E =-.135700E+04
   2 F= -.13571388E+04 E0= -.13571388E+04  d E =-.135714E+04
   3 F= -.13572623E+04 E0= -.13572623E+04  d E =-.135726E+04
   4 F= -.13572973E+04 E0= -.13572973E+04  d E =-.135730E+04
   5 F= -.13573327E+04 E0= -.13573327E+04  d E =-.135733E+04
   6 F= -.13573564E+04 E0= -.13573564E+04  d E =-.135736E+04
   7 F= -.13573747E+04 E0= -.13573747E+04  d E =-.135737E+04
   8 F= -.13573905E+04 E0= -.13573905E+04  d E =-.135739E+04
   9 F= -.13573970E+04 E0= -.13573970E+04  d E =-.135740E+04
  10 F= -.13574016E+04 E0= -.13574016E+04  d E =-.135740E+04
  11 F= -.13574030E+04 E0= -.13574030E+04  d E =-.135740E+04
  12 F= -.13574039E+04 E0= -.13574039E+04  d E =-.135740E+04
  13 F= -.13574041E+04 E0= -.13574041E+04  d E =-.135740E+04
   1 F= -.13574043E+04 E0= -.13574043E+04  d E =-.576155E-42

       N       E                     dE             d eps       ncg     rms          rms(c)
...
DAV:   2    -0.135742642321E+04    0.37335E-01   -0.23940E-01   752   0.152E+00    0.872E-01
DAV:   3    -0.135740520102E+04    0.21222E-01   -0.55200E-02   880   0.790E-01    0.345E-01
DAV:   4    -0.135740517876E+04    0.22256E-04   -0.39543E-02   872   0.420E-01    0.281E-01
DAV:   5    -0.135740423918E+04    0.93958E-03   -0.69206E-03   944   0.219E-01    0.148E-01
DAV:   6    -0.135740436473E+04   -0.12555E-03   -0.47769E-03   792   0.136E-01    0.105E-01
DAV:   7    -0.135740426968E+04    0.95052E-04   -0.44313E-04   428   0.766E-02
   1 F= -.13574043E+04 E0= -.13574043E+04  d E =-.576155E-42

  free  energy   TOTEN  =     -1357.40426968 eV
  energy  without entropy=    -1357.40426968  energy(sigma->0) =    -1357.40426968
```

With the other k-point the same atoms gave this.

```
   1 F= -.13573678E+04 E0= -.13573678E+04  d E =-.720427E-13
```

Among the native defects, the two relaxed states gave these values.

| State | E_defect − E_perfect (eV) | Far atoms' constant (V) | E_corr (eV) | E_f against the pure elements, at E_F = 0 (eV) |
|---|---|---|---|---|
| Hg-on-Pb antisite at 0 | 9.276 | 0.000 | 0.000 | 2.43 |
| Pb-on-Hg antisite at 0 | −9.241 | 0.000 | 0.000 | −2.40 |

The pair's cell lies −1357.4043 − (−1357.6138) = 0.210 eV from the perfect one, and its largest force ended at 0.026 eV/Å. The relaxation and the second sampling of k took 22 min of wall time on 16 CPU cores. Far apart the two are cheapest at charges 0 and 0, where they cost (9.276) + (0.000) + (−9.241) + (0.000) = 0.034 eV, counting each one's difference and its correction. Their binding energy is 0.034 − (0.210) = −0.18 ± 0.07 eV, where a positive value means that they attract. The error bar covers the k-points, the corrections and the three relaxations, and leaves out strain between images and the functional. An exchange adds and removes nothing, so the pair costs 0.21 eV under any conditions.

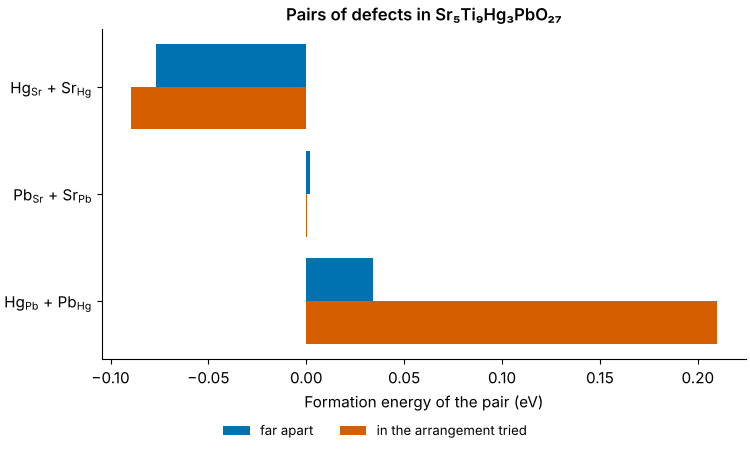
Each neutral pair's formation energy with its two defects far apart, and with the second on the nearest site of its kind to the first one's chosen site, which needn't be the closest pair in the crystal. The difference is their binding energy. A subscript is the site.

One arrangement of each pair was tried: the first defect on its chosen site, and the second on the nearest to that, which needn't be its own best. Another may bind more strongly.
